# Raman spectra of a single crystal: CsAl3HgH12, polymorph F1

The nominal charges in CsAl3HgH12 are Cs +1, Al +3, Hg +2 and H -1.

The state of this polymorph that was run is F1-1.

The modes are from r²SCAN+rVV10, and the response to a field from r²SCAN, in our DFT code.

A single crystal shows a mode's Raman tensor entry by entry. With the laser polarised along i and the analyser along j, a line's area goes as the square of the entry ij, summed over a degenerate mode's partners, times (ν₀ − ν)⁴ (n + 1)/ν, as in a powder. The tensors are those calculated for the Raman spectrum, in the Cartesian axes of the relaxed cell, and are printed in its log.

The largest area is that of the mode at 33 cm⁻¹ (A) in the geometry xx, where the squared entry is 2.4696 Å⁴/amu. With that as 100, at 532 nm and 300 K, the areas are:

| cm⁻¹ | Symmetry | xx | yy | zz | yz | xz | xy |
| --- | --- | --- | --- | --- | --- | --- | --- |
| 30.4 | A | 1.7 | 0.1 | 0.0 | 0.0 | 2.1 | 1.5 |
| 33.2 | A | 100.0 | 0.1 | 0.3 | 0.0 | 0.0 | 0.0 |
| 35.8 | A | 1.5 | 0.0 | 0.0 | 0.0 | 0.6 | 2.0 |
| 36.0 | A | 0.1 | 0.1 | 0.1 | 0.0 | 0.0 | 0.1 |
| 43.5 | A | 7.0 | 0.0 | 0.3 | 2.2 | 0.0 | 0.0 |
| 46.9 | A | 3.8 | 1.0 | 0.3 | 0.0 | 0.0 | 0.0 |
| 48.3 | A | 0.0 | 0.3 | 0.0 | 0.0 | 0.7 | 2.1 |
| 59.8 | A | 0.0 | 0.0 | 0.0 | 0.0 | 0.6 | 0.8 |
| 62.8 | A | 0.0 | 0.7 | 0.0 | 0.0 | 0.0 | 0.1 |
| 68.1 | A | 0.1 | 0.8 | 0.0 | 0.1 | 0.0 | 0.1 |
| 71.2 | A | 0.6 | 0.8 | 0.2 | 0.2 | 0.0 | 0.0 |
| 105.8 | A | 0.3 | 0.6 | 0.0 | 0.0 | 0.0 | 0.1 |
| 132.1 | A | 0.0 | 0.0 | 0.0 | 0.4 | 0.1 | 0.3 |
| 137.3 | A | 0.0 | 0.1 | 0.0 | 0.1 | 0.1 | 0.4 |
| 151.9 | A | 0.0 | 4.9 | 0.0 | 0.1 | 0.0 | 5.6 |
| 162.5 | A | 0.0 | 8.4 | 0.2 | 0.3 | 0.0 | 15.6 |
| 182.3 | A | 0.0 | 2.0 | 0.2 | 0.0 | 0.0 | 0.4 |
| 194.7 | A | 0.0 | 0.3 | 0.0 | 0.4 | 0.0 | 0.0 |
| 220.2 | A | 0.1 | 0.0 | 0.0 | 0.5 | 0.0 | 0.0 |
| 224.6 | A | 0.0 | 0.0 | 0.8 | 0.6 | 0.0 | 0.0 |
| 233.0 | A | 0.0 | 0.0 | 0.0 | 0.4 | 0.0 | 0.1 |
| 234.2 | A | 0.0 | 0.4 | 0.0 | 0.0 | 0.0 | 0.0 |
| 247.9 | A | 0.0 | 0.1 | 0.0 | 0.0 | 0.0 | 0.0 |
| 261.4 | A | 0.0 | 0.0 | 0.0 | 0.0 | 0.0 | 0.2 |
| 267.5 | A | 0.0 | 0.0 | 0.0 | 0.1 | 0.2 | 0.3 |
| 269.4 | A | 0.0 | 0.1 | 0.0 | 0.0 | 0.2 | 0.0 |
| 274.4 | A | 0.0 | 0.0 | 0.2 | 0.0 | 0.0 | 0.0 |
| 282.6 | A | 0.0 | 0.6 | 0.4 | 0.7 | 0.4 | 0.2 |
| 308.4 | A | 0.1 | 0.5 | 0.2 | 0.0 | 0.0 | 0.0 |
| 320.4 | A | 0.0 | 0.6 | 0.0 | 0.0 | 0.0 | 0.7 |
| 327.1 | A | 0.0 | 0.0 | 0.0 | 0.0 | 0.0 | 0.0 |
| 332.3 | A | 0.0 | 0.0 | 0.0 | 0.0 | 0.0 | 0.2 |
| 334.4 | A | 0.0 | 1.0 | 0.1 | 0.0 | 0.0 | 0.3 |
| 345.7 | A | 0.0 | 1.1 | 0.1 | 0.0 | 0.0 | 0.2 |
| 376.9 | A | 0.9 | 0.7 | 1.1 | 0.1 | 0.0 | 0.0 |
| 384.0 | A | 1.4 | 0.7 | 1.4 | 0.7 | 0.0 | 0.0 |
| 398.7 | A | 0.1 | 0.0 | 0.4 | 0.0 | 0.0 | 0.1 |
| 440.3 | A | 0.0 | 0.0 | 0.1 | 0.6 | 0.3 | 0.0 |
| 490.2 | A | 0.0 | 0.1 | 0.0 | 0.0 | 0.0 | 0.2 |
| 551.2 | A | 0.0 | 0.1 | 0.0 | 0.0 | 0.0 | 0.1 |
| 561.1 | A | 0.1 | 0.7 | 0.0 | 0.4 | 0.0 | 0.0 |
| 579.5 | A | 0.0 | 0.0 | 0.0 | 0.0 | 0.6 | 0.0 |
| 590.9 | A | 0.0 | 1.6 | 0.0 | 0.5 | 0.0 | 0.0 |
| 611.9 | A | 0.0 | 4.0 | 0.1 | 0.6 | 0.1 | 0.0 |
| 614.0 | A | 0.0 | 0.7 | 0.0 | 0.1 | 0.2 | 0.0 |
| 632.2 | A | 0.0 | 0.0 | 0.0 | 0.0 | 0.1 | 0.2 |
| 637.0 | A | 0.0 | 0.0 | 0.1 | 0.2 | 0.0 | 0.0 |
| 642.3 | A | 0.0 | 0.0 | 0.0 | 0.0 | 0.1 | 0.3 |
| 672.5 | A | 0.0 | 0.0 | 0.2 | 0.0 | 0.0 | 0.0 |
| 676.7 | A | 0.0 | 0.0 | 0.0 | 0.0 | 0.0 | 0.0 |
| 678.1 | A | 0.0 | 0.1 | 0.0 | 0.1 | 0.0 | 0.0 |
| 699.3 | A | 0.1 | 0.0 | 0.2 | 0.3 | 0.0 | 0.0 |
| 725.5 | A | 0.0 | 0.0 | 0.0 | 0.0 | 0.0 | 0.0 |
| 727.2 | A | 0.0 | 0.0 | 0.0 | 0.0 | 0.0 | 0.0 |
| 742.4 | A | 0.0 | 0.0 | 0.0 | 0.0 | 0.0 | 0.0 |
| 781.2 | A | 0.0 | 0.0 | 0.0 | 0.0 | 0.0 | 0.0 |
| 790.4 | A | 0.0 | 0.0 | 0.0 | 0.0 | 0.1 | 0.0 |
| 833.6 | A | 0.0 | 0.0 | 0.0 | 0.1 | 0.0 | 0.0 |
| 838.8 | A | 0.0 | 0.0 | 0.0 | 0.0 | 0.0 | 0.0 |
| 858.7 | A | 0.0 | 0.0 | 0.0 | 0.0 | 0.0 | 0.0 |
| 920.9 | A | 0.0 | 0.0 | 0.3 | 0.3 | 0.0 | 0.0 |
| 923.8 | A | 0.0 | 0.0 | 0.0 | 0.0 | 0.0 | 0.3 |
| 953.2 | A | 0.0 | 0.0 | 0.0 | 0.0 | 0.0 | 0.0 |
| 954.5 | A | 0.0 | 0.4 | 0.0 | 0.0 | 0.0 | 0.0 |
| 962.7 | A | 0.0 | 0.0 | 0.0 | 0.0 | 0.1 | 0.1 |
| 973.7 | A | 0.0 | 1.6 | 0.5 | 0.0 | 0.0 | 0.0 |
| 987.9 | A | 0.0 | 0.1 | 0.1 | 0.0 | 0.0 | 0.0 |
| 1018.8 | A | 2.3 | 1.7 | 0.4 | 0.0 | 0.0 | 0.0 |
| 1026.0 | A | 0.0 | 0.0 | 0.1 | 0.5 | 0.0 | 0.0 |
| 1068.4 | A | 0.0 | 0.0 | 0.0 | 0.0 | 0.0 | 0.0 |
| 1079.4 | A | 0.0 | 0.0 | 0.0 | 0.0 | 0.0 | 0.0 |
| 1109.3 | A | 8.3 | 2.0 | 2.5 | 0.5 | 0.0 | 0.0 |
| 1118.9 | A | 0.6 | 0.3 | 0.3 | 0.4 | 0.0 | 0.0 |
| 1213.2 | A | 0.0 | 0.0 | 0.0 | 0.0 | 0.0 | 0.0 |
| 1238.0 | A | 0.0 | 0.1 | 0.1 | 0.0 | 0.0 | 0.0 |
| 1331.6 | A | 0.0 | 0.0 | 0.5 | 0.2 | 0.0 | 0.0 |
| 1351.9 | A | 1.2 | 0.0 | 3.1 | 0.2 | 0.0 | 0.0 |
| 1403.2 | A | 0.0 | 0.0 | 0.0 | 0.0 | 0.0 | 0.0 |
| 1419.6 | A | 0.1 | 0.4 | 0.0 | 0.0 | 0.0 | 0.0 |
| 1479.0 | A | 0.6 | 0.6 | 1.7 | 0.3 | 0.0 | 0.0 |
| 1487.7 | A | 1.1 | 5.7 | 1.3 | 0.0 | 0.0 | 0.0 |
| 1525.4 | A | 0.0 | 0.2 | 0.2 | 0.1 | 0.0 | 0.0 |
| 1543.6 | A | 0.8 | 0.1 | 2.7 | 0.2 | 0.0 | 0.0 |
| 1566.2 | A | 0.1 | 0.1 | 13.2 | 0.0 | 0.0 | 0.0 |
| 1588.7 | A | 0.0 | 0.0 | 0.0 | 0.0 | 0.0 | 0.0 |
| 1598.4 | A | 0.0 | 0.0 | 0.0 | 0.0 | 0.1 | 0.1 |
| 1623.6 | A | 0.0 | 0.2 | 0.3 | 0.3 | 0.0 | 0.0 |
| 1650.9 | A | 0.4 | 0.0 | 0.7 | 0.1 | 0.0 | 0.0 |
| 1669.6 | A | 0.7 | 0.4 | 0.5 | 0.0 | 0.0 | 0.0 |
| 1685.2 | A | 0.0 | 0.0 | 0.0 | 0.0 | 0.0 | 0.0 |
| 1691.9 | A | 5.7 | 4.9 | 12.2 | 0.0 | 0.0 | 0.0 |
| 1693.5 | A | 0.2 | 0.1 | 0.3 | 0.0 | 0.0 | 0.1 |
| 1769.9 | A | 0.0 | 0.0 | 0.0 | 0.0 | 0.0 | 0.0 |
| 1847.9 | A | 0.0 | 0.0 | 0.0 | 0.0 | 0.0 | 0.0 |
| 1853.2 | A | 0.0 | 0.0 | 0.0 | 0.0 | 0.0 | 0.0 |
| 1919.4 | A | 0.0 | 0.0 | 0.0 | 0.0 | 0.0 | 0.0 |
| 1948.9 | A | 0.1 | 0.1 | 0.0 | 0.0 | 0.0 | 0.0 |
| 4270.1 | A | 0.7 | 6.0 | 0.2 | 0.0 | 0.0 | 0.0 |
| 4290.4 | A | 0.6 | 7.4 | 0.2 | 0.0 | 0.0 | 0.7 |

The polar modes' values are for transverse waves, and a geometry that makes a longitudinal or an oblique wave would shift them.

The Raman tensors are static ones, which hold for a laser well below the crystal's electronic transitions. On its k-mesh, r²SCAN+rVV10 gives a gap of 2.93 eV and a smallest direct gap of 3.01 eV. The r²SCAN run for the field gives a gap of 2.97 eV on its own mesh. HSE06 gives 3.18 eV, on the mesh of its run in a field. The laser's 2.33 eV is 0.60 eV below the smallest calculated gap, where the approach to resonance can already strengthen some lines more than others.

These gaps are only a guide to where absorption starts, since semilocal functionals tend to make gaps too small, a k-mesh can miss the band edges, and excitons are left out. The modes' frequencies and symmetries don't depend on the laser, but the strengths are those of scattering far from resonance, and a spectrum measured with this laser may have different ones.

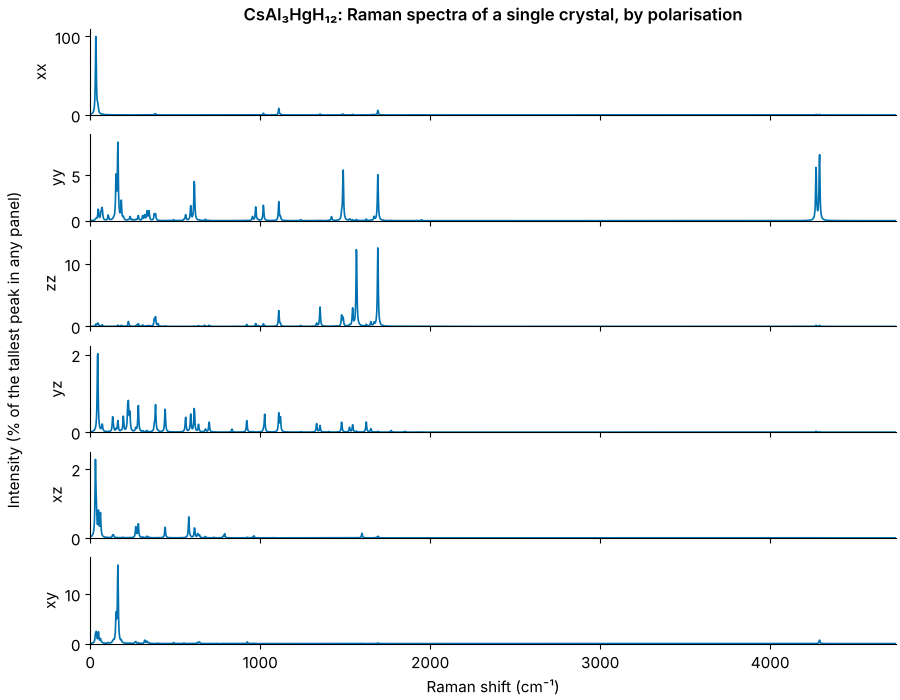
The Raman spectra of a single crystal of polymorph F1 of CsAl3HgH12 at 532 nm and 300 K, with resonance left out. Each panel's two letters are the Cartesian axes along which the incoming and the scattered light are polarised, and each has its own scale. Lines are drawn 6 cm⁻¹ wide.
